# The search for the structures of La2CeZn3Pb3Br21

The nominal charges in La2CeZn3Pb3Br21 are La +3, Ce +3, Zn +2, Pb +2 and Br -1. A search relaxed 35949 starts, in cells of up to 60 atoms, and found 4083 distinct states, numbered from the lowest. These energies come from a learned interatomic potential, not from DFT, and are for static structures at zero pressure. They are in meV per atom above the lowest state. A structure is given by its space group, its conventional cell in Å and degrees, and one atom of each site, with its Wyckoff position and fractional coordinates. Wave vectors and meshes refer to the primitive cell that was calculated, which isn't always the one printed. An atom's neighbours are those within 1.2 times the distance of its nearest, with each distance scaled by the two atoms' covalent radii, and any within the sum of those radii.

## The course of the search

Of the states, 423 lie within 5 meV/atom of the lowest, 919 within 10, 2276 within 25, 3191 within 50 and 4067 within 100. After the first search, 3 more lineages each began from starts of their own, and then all were merged. Before the merger the first search ended at +1.0 meV/atom, and the others at +4.3, +2.4 and +2.0. No start reached the lowest state directly: it came from changing or reordering another, so a lower state may well exist. Within 50 meV/atom of it, starts reached 3174 states, 2624 of them only once and 123 twice. By the Chao1 estimate about 27753 more in that range were missed.

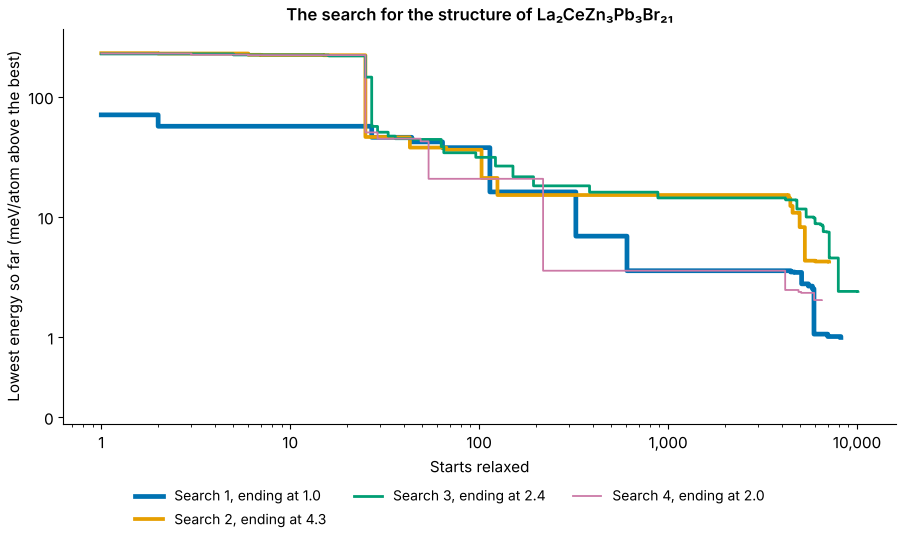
The lowest energy against the number of starts in 4 independent searches, which ended at 1.0, 4.3, 2.4 and 2.0 meV/atom above the lowest state. They were then merged, and 3,960 more starts, not shown, found nothing lower. The energy axis is linear up to 1 meV/atom and logarithmic above.

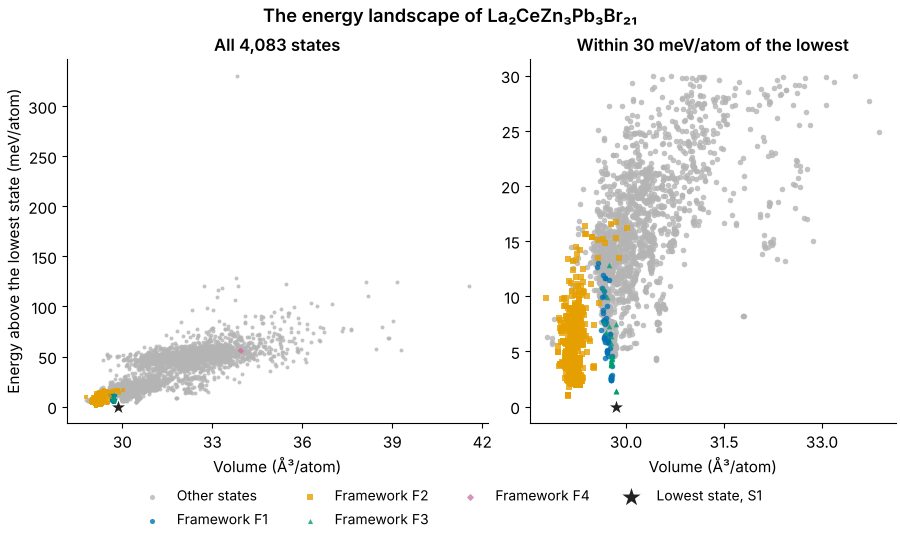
The energy and volume of the 4,083 states that the search relaxed fully, of which 2,426 lie within 30 meV/atom of the lowest. The lowest, S1, has space group P1 and 29.84 Å³/atom. Only the lower starts were followed to the end, so high states are under-counted. A framework's colour marks any state that loosely matches its geometry, in a cell of any size.

## The low-lying structures

S1, with 60 atoms in the cell that was calculated:
P1; a 10.459, b 12.122, c 15.637, α 68.0, β 77.8, γ 89.9
La 0.228 0.320 0.831
La 0.491 0.998 0.845
La 0.894 0.654 0.497
La 0.158 0.331 0.512
Ce 0.561 0.986 0.164
Ce 0.824 0.665 0.178
Zn 0.802 0.802 0.704
Zn 0.308 0.674 0.790
Zn 0.135 0.469 0.037
Zn 0.641 0.340 0.125
Zn 0.469 0.135 0.370
Zn 0.974 0.007 0.457
Pb 0.394 0.679 0.495
Pb 0.318 0.615 0.201
Pb 0.727 0.344 0.829
Pb 0.652 0.282 0.533
Pb 0.061 0.011 0.162
Pb 0.985 0.949 0.868
Br 0.771 0.083 0.795
Br 0.859 0.715 0.975
Br 0.610 0.777 0.822
Br 0.507 0.843 0.042
Br 0.007 0.883 0.709
Br 0.865 0.604 0.707
Br 0.945 0.244 0.903
Br 0.096 0.543 0.873
Br 0.493 0.268 0.742
Br 0.565 0.722 0.275
Br 0.693 0.460 0.960
Br 0.599 0.491 0.193
Br 0.360 0.794 0.626
Br 0.201 0.492 0.644
Br 0.101 0.748 0.129
Br 0.193 0.382 0.307
Br 0.943 0.445 0.155
Br 0.839 0.512 0.373
Br 0.341 0.550 0.041
Br 0.198 0.271 0.041
Br 0.281 0.912 0.234
Br 0.430 0.209 0.206
Br 0.824 0.933 0.076
Br 0.896 0.388 0.609
Br 0.027 0.128 0.292
Br 0.932 0.157 0.526
Br 0.436 0.503 0.820
Br 0.535 0.158 0.979
Br 0.437 0.417 0.461
Br 0.526 0.049 0.640
Br 0.277 0.111 0.488
Br 0.173 0.176 0.709
Br 0.674 0.216 0.374
Br 0.532 0.938 0.372
Br 0.611 0.578 0.569
Br 0.763 0.877 0.540
Br 0.159 0.602 0.407
Br 0.230 0.054 0.943
Br 0.103 0.836 0.486
Br 0.265 0.824 0.860
Br 0.768 0.168 0.153
Br 0.867 0.827 0.311
La has 8 Br at 2.94–3.43 Å; Ce has 8 Br at 2.92–3.45 Å; Zn has 4 Br at 2.36–2.52 Å; Pb has 6 Br at 2.83–3.37 Å (uncounted ones from 3.42).
Volume 29.84 Å³/atom. Energy 0.0 meV/atom.
By those neighbours, the La polyhedra share edges with one another and form isolated groups; the Ce polyhedra share edges with one another and form isolated groups; the Zn polyhedra share corners with one another and form isolated groups; the Pb polyhedra share corners with one another and form isolated groups. All the bonds between cations and anions together form a three-dimensional network.

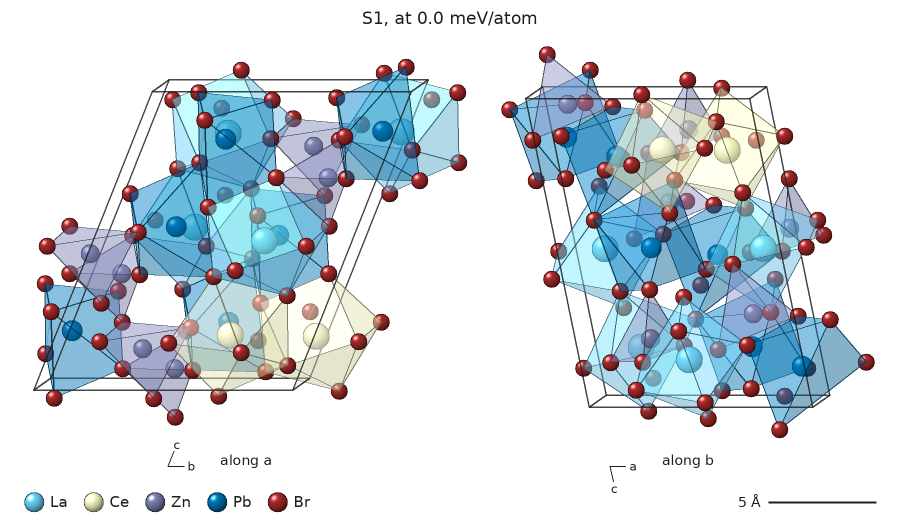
S1, at 0.0 meV/atom, seen along a (left) and along b (right), with its conventional cell outlined. Polyhedra are drawn round La, Ce, Zn and Pb.

S2, with 60 atoms in the cell that was calculated:
P1; a 10.458, b 12.123, c 15.644, α 68.0, β 77.7, γ 89.9
La 0.228 0.321 0.830
La 0.561 0.987 0.164
La 0.824 0.665 0.179
La 0.895 0.653 0.498
Ce 0.491 0.998 0.845
Ce 0.158 0.331 0.511
Zn 0.802 0.802 0.703
Zn 0.309 0.674 0.791
Zn 0.135 0.468 0.037
Zn 0.641 0.341 0.124
Zn 0.469 0.136 0.370
Zn 0.975 0.008 0.457
Pb 0.394 0.678 0.496
Pb 0.318 0.616 0.200
Pb 0.727 0.345 0.829
Pb 0.652 0.282 0.534
Pb 0.061 0.012 0.162
Pb 0.985 0.949 0.867
Br 0.768 0.082 0.796
Br 0.860 0.716 0.973
Br 0.610 0.779 0.822
Br 0.505 0.845 0.040
Br 0.008 0.883 0.708
Br 0.864 0.605 0.707
Br 0.945 0.244 0.902
Br 0.097 0.544 0.873
Br 0.493 0.267 0.742
Br 0.562 0.721 0.275
Br 0.694 0.461 0.959
Br 0.598 0.490 0.193
Br 0.361 0.795 0.626
Br 0.201 0.494 0.644
Br 0.104 0.750 0.127
Br 0.193 0.382 0.308
Br 0.944 0.444 0.155
Br 0.840 0.510 0.375
Br 0.341 0.549 0.042
Br 0.198 0.271 0.040
Br 0.278 0.911 0.236
Br 0.429 0.210 0.206
Br 0.826 0.935 0.074
Br 0.899 0.387 0.609
Br 0.027 0.127 0.293
Br 0.933 0.158 0.526
Br 0.437 0.503 0.820
Br 0.534 0.160 0.977
Br 0.435 0.415 0.463
Br 0.526 0.048 0.642
Br 0.277 0.112 0.489
Br 0.172 0.179 0.707
Br 0.674 0.216 0.375
Br 0.531 0.938 0.374
Br 0.612 0.577 0.569
Br 0.763 0.877 0.539
Br 0.160 0.600 0.408
Br 0.232 0.055 0.941
Br 0.104 0.836 0.486
Br 0.267 0.825 0.859
Br 0.770 0.170 0.153
Br 0.867 0.826 0.310
La has 8 Br at 2.94–3.42 Å; Ce has 8 Br at 2.92–3.45 Å; Zn has 4 Br at 2.36–2.52 Å; Pb has 6 Br at 2.83–3.38 Å (uncounted ones from 3.42).
Volume 29.84 Å³/atom. Energy 0.0 meV/atom.
By those neighbours, the La polyhedra share edges with one another and form isolated groups; no two Ce share an anion; the Zn polyhedra share corners with one another and form isolated groups; the Pb polyhedra share corners with one another and form isolated groups. All the bonds between cations and anions together form a three-dimensional network.

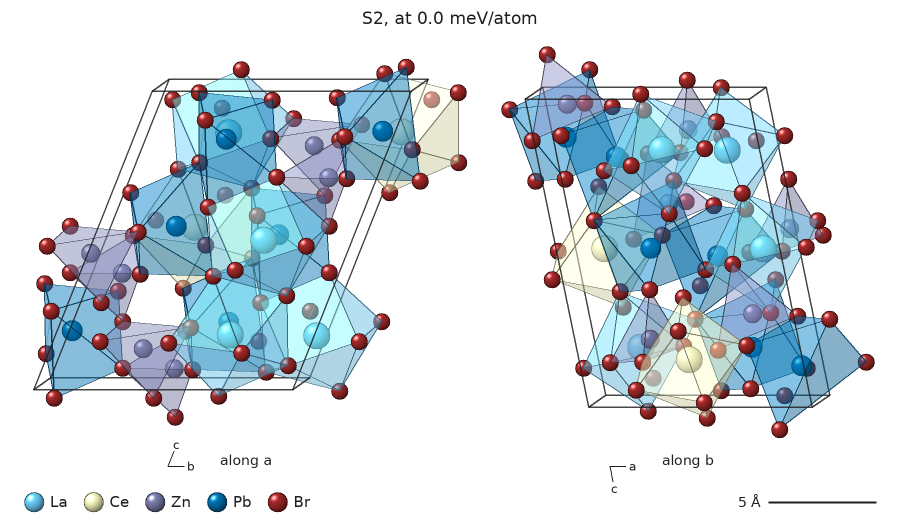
S2, at 0.0 meV/atom, seen along a (left) and along b (right), with its conventional cell outlined. Polyhedra are drawn round La, Ce, Zn and Pb.

S3, with 60 atoms in the cell that was calculated:
P1; a 10.460, b 12.123, c 15.637, α 68.0, β 77.8, γ 89.9
La 0.228 0.319 0.831
La 0.824 0.664 0.179
La 0.894 0.653 0.498
La 0.157 0.331 0.512
Ce 0.491 0.997 0.845
Ce 0.560 0.986 0.164
Zn 0.802 0.802 0.704
Zn 0.309 0.674 0.791
Zn 0.135 0.468 0.037
Zn 0.640 0.339 0.125
Zn 0.468 0.134 0.370
Zn 0.974 0.007 0.457
Pb 0.394 0.678 0.495
Pb 0.319 0.615 0.200
Pb 0.727 0.344 0.830
Pb 0.651 0.281 0.535
Pb 0.061 0.011 0.162
Pb 0.985 0.948 0.868
Br 0.768 0.081 0.796
Br 0.860 0.715 0.974
Br 0.610 0.778 0.822
Br 0.506 0.845 0.041
Br 0.007 0.883 0.708
Br 0.864 0.604 0.708
Br 0.945 0.243 0.903
Br 0.097 0.543 0.873
Br 0.493 0.266 0.743
Br 0.562 0.722 0.275
Br 0.694 0.461 0.960
Br 0.598 0.490 0.194
Br 0.360 0.794 0.626
Br 0.201 0.492 0.644
Br 0.103 0.750 0.128
Br 0.193 0.382 0.307
Br 0.943 0.444 0.155
Br 0.840 0.509 0.376
Br 0.341 0.549 0.041
Br 0.198 0.270 0.041
Br 0.280 0.912 0.235
Br 0.429 0.209 0.207
Br 0.823 0.934 0.075
Br 0.896 0.387 0.610
Br 0.026 0.127 0.293
Br 0.932 0.157 0.527
Br 0.437 0.503 0.820
Br 0.535 0.159 0.980
Br 0.437 0.416 0.461
Br 0.526 0.047 0.642
Br 0.277 0.111 0.489
Br 0.174 0.176 0.709
Br 0.674 0.215 0.376
Br 0.532 0.937 0.372
Br 0.611 0.577 0.569
Br 0.762 0.876 0.540
Br 0.159 0.601 0.408
Br 0.232 0.054 0.942
Br 0.103 0.836 0.486
Br 0.266 0.824 0.860
Br 0.768 0.168 0.154
Br 0.867 0.825 0.311
La has 8 Br at 2.94–3.42 Å; Ce has 8 Br at 2.92–3.46 Å; Zn has 4 Br at 2.36–2.52 Å; Pb has 6 Br at 2.84–3.37 Å (uncounted ones from 3.41).
Volume 29.84 Å³/atom. Energy 0.0 meV/atom.
By those neighbours, the La polyhedra share edges with one another and form isolated groups; the Ce polyhedra share edges with one another and form isolated groups; the Zn polyhedra share corners with one another and form isolated groups; the Pb polyhedra share corners with one another and form isolated groups. All the bonds between cations and anions together form a three-dimensional network.

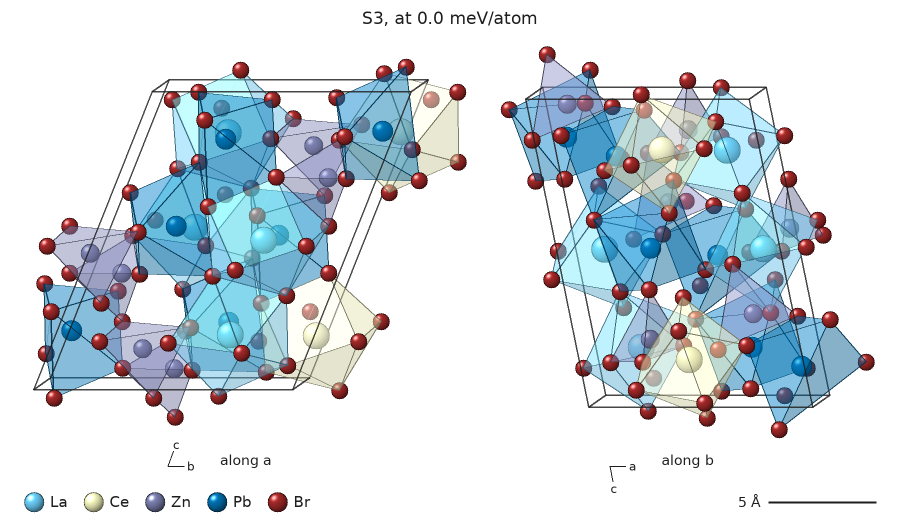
S3, at 0.0 meV/atom, seen along a (left) and along b (right), with its conventional cell outlined. Polyhedra are drawn round La, Ce, Zn and Pb.

S4, with 60 atoms in the cell that was calculated:
P1; a 12.261, b 12.764, c 12.774, α 90.4, β 109.7, γ 110.4
La 0.014 0.196 0.489
La 0.014 0.696 0.990
La 0.014 0.029 0.991
La 0.014 0.362 0.990
Ce 0.014 0.529 0.491
Ce 0.013 0.862 0.491
Zn 0.371 0.249 0.051
Zn 0.370 0.081 0.551
Zn 0.370 0.416 0.551
Zn 0.369 0.749 0.551
Zn 0.371 0.582 0.051
Zn 0.371 0.916 0.051
Pb 0.604 0.720 0.865
Pb 0.604 0.053 0.865
Pb 0.604 0.386 0.864
Pb 0.604 0.219 0.364
Pb 0.604 0.552 0.365
Pb 0.604 0.885 0.364
Br 0.166 0.077 0.416
Br 0.285 0.616 0.661
Br 0.757 0.277 0.015
Br 0.421 0.501 0.909
Br 0.572 0.383 0.172
Br 0.023 0.700 0.652
Br 0.854 0.807 0.828
Br 0.167 0.414 0.416
Br 0.285 0.949 0.661
Br 0.757 0.610 0.015
Br 0.421 0.334 0.409
Br 0.571 0.215 0.672
Br 0.023 0.032 0.651
Br 0.854 0.141 0.828
Br 0.167 0.246 0.916
Br 0.286 0.282 0.660
Br 0.757 0.444 0.515
Br 0.421 0.168 0.909
Br 0.571 0.549 0.672
Br 0.023 0.368 0.651
Br 0.854 0.474 0.828
Br 0.168 0.579 0.916
Br 0.288 0.116 0.161
Br 0.757 0.777 0.515
Br 0.421 0.001 0.409
Br 0.571 0.882 0.672
Br 0.024 0.200 0.153
Br 0.854 0.310 0.329
Br 0.168 0.913 0.916
Br 0.288 0.449 0.161
Br 0.757 0.110 0.514
Br 0.421 0.835 0.909
Br 0.572 0.716 0.172
Br 0.024 0.534 0.153
Br 0.855 0.641 0.330
Br 0.166 0.745 0.417
Br 0.288 0.783 0.161
Br 0.757 0.944 0.015
Br 0.421 0.668 0.410
Br 0.572 0.050 0.172
Br 0.024 0.867 0.153
Br 0.854 0.972 0.329
La has 8 Br at 2.94–3.13 Å; Ce has 8 Br at 2.92–3.12 Å; Zn has 4 Br at 2.39–2.49 Å; Pb has 7 Br at 2.93–3.27 Å.
Volume 29.11 Å³/atom. Energy +1.0 meV/atom.
By those neighbours, the La polyhedra share faces with one another and form isolated groups and chains; the Ce polyhedra share faces with one another and form isolated groups; no two Zn share an anion; the Pb polyhedra share faces with one another and form chains. All the bonds between cations and anions together form a three-dimensional network.

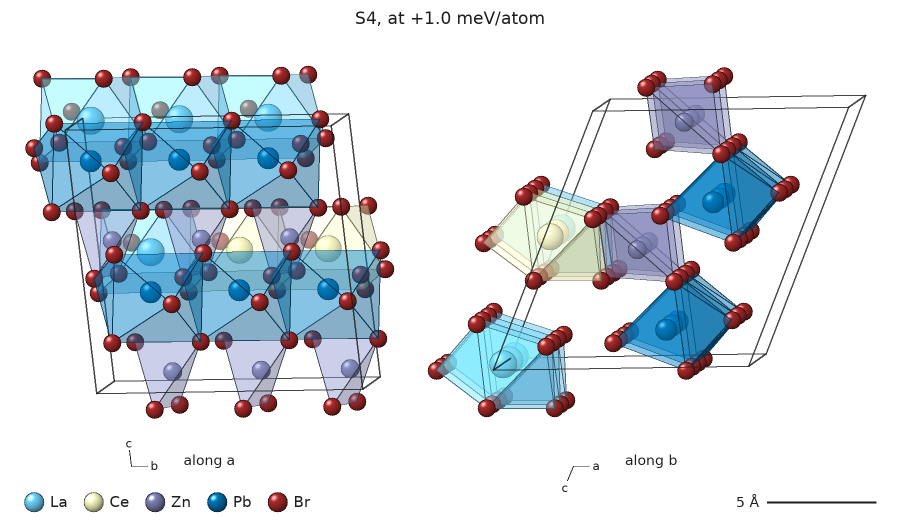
S4, at +1.0 meV/atom, seen along a (left) and along b (right), with its conventional cell outlined. Polyhedra are drawn round La, Ce, Zn and Pb.

S5, with 60 atoms in the cell that was calculated:
P1; a 12.263, b 12.763, c 12.773, α 90.4, β 109.7, γ 110.4
La 0.014 0.195 0.490
La 0.014 0.529 0.490
La 0.014 0.696 0.990
La 0.014 0.362 0.990
Ce 0.014 0.862 0.492
Ce 0.014 0.029 0.992
Zn 0.371 0.248 0.051
Zn 0.370 0.082 0.552
Zn 0.371 0.415 0.551
Zn 0.370 0.749 0.551
Zn 0.370 0.582 0.051
Zn 0.370 0.916 0.051
Pb 0.604 0.720 0.865
Pb 0.605 0.052 0.865
Pb 0.604 0.386 0.865
Pb 0.604 0.219 0.365
Pb 0.604 0.552 0.365
Pb 0.604 0.885 0.365
Br 0.167 0.077 0.416
Br 0.287 0.616 0.661
Br 0.757 0.277 0.015
Br 0.421 0.501 0.909
Br 0.572 0.382 0.172
Br 0.023 0.701 0.653
Br 0.854 0.810 0.829
Br 0.168 0.413 0.416
Br 0.286 0.949 0.661
Br 0.757 0.610 0.015
Br 0.421 0.334 0.409
Br 0.572 0.215 0.672
Br 0.023 0.032 0.652
Br 0.854 0.139 0.829
Br 0.167 0.244 0.916
Br 0.287 0.282 0.661
Br 0.757 0.443 0.515
Br 0.422 0.168 0.910
Br 0.571 0.549 0.672
Br 0.024 0.366 0.653
Br 0.854 0.474 0.828
Br 0.168 0.579 0.916
Br 0.286 0.116 0.161
Br 0.757 0.776 0.516
Br 0.422 0.001 0.410
Br 0.571 0.882 0.672
Br 0.024 0.199 0.153
Br 0.854 0.307 0.328
Br 0.167 0.914 0.916
Br 0.287 0.449 0.161
Br 0.757 0.110 0.515
Br 0.421 0.835 0.910
Br 0.571 0.715 0.172
Br 0.024 0.533 0.153
Br 0.854 0.643 0.329
Br 0.167 0.747 0.416
Br 0.287 0.783 0.161
Br 0.758 0.943 0.016
Br 0.421 0.668 0.409
Br 0.572 0.049 0.172
Br 0.024 0.868 0.152
Br 0.854 0.972 0.329
La has 8 Br at 2.95–3.13 Å; Ce has 8 Br at 2.91–3.12 Å; Zn has 4 Br at 2.39–2.49 Å; Pb has 7 Br at 2.93–3.27 Å.
Volume 29.11 Å³/atom. Energy +1.0 meV/atom.
By those neighbours, the La polyhedra share faces with one another and form isolated groups; no two Ce share an anion; no two Zn share an anion; the Pb polyhedra share faces with one another and form chains. All the bonds between cations and anions together form a three-dimensional network.

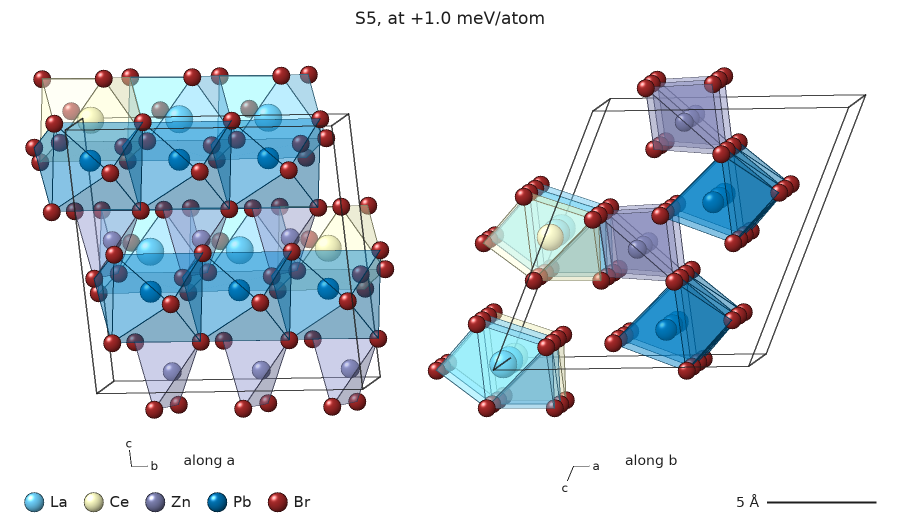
S5, at +1.0 meV/atom, seen along a (left) and along b (right), with its conventional cell outlined. Polyhedra are drawn round La, Ce, Zn and Pb.

S6, with 30 atoms in the cell that was calculated:
P1; a 8.998, b 9.058, c 11.138, α 89.4, β 74.2, γ 90.0
La 0.671 0.296 0.013
La 0.005 0.962 0.013
Ce 0.340 0.631 0.012
Zn 0.931 0.802 0.369
Zn 0.262 0.471 0.369
Zn 0.596 0.137 0.369
Pb 0.979 0.147 0.603
Pb 0.314 0.814 0.603
Pb 0.646 0.481 0.603
Br 0.326 0.340 0.165
Br 0.991 0.046 0.286
Br 0.535 0.740 0.756
Br 0.988 0.410 0.420
Br 0.984 0.791 0.570
Br 0.330 0.953 0.022
Br 0.781 0.022 0.852
Br 0.661 0.005 0.167
Br 0.324 0.714 0.285
Br 0.868 0.407 0.756
Br 0.322 0.077 0.420
Br 0.316 0.458 0.570
Br 0.661 0.622 0.022
Br 0.117 0.687 0.853
Br 0.997 0.670 0.166
Br 0.656 0.381 0.286
Br 0.202 0.073 0.756
Br 0.657 0.743 0.420
Br 0.649 0.125 0.570
Br 0.995 0.287 0.022
Br 0.446 0.358 0.853
La has 8 Br at 2.95–3.13 Å; Ce has 8 Br at 2.92–3.12 Å; Zn has 4 Br at 2.39–2.49 Å; Pb has 7 Br at 2.93–3.27 Å.
Volume 29.11 Å³/atom. Energy +1.1 meV/atom.
By those neighbours, the La polyhedra share faces with one another and form isolated groups; no two Ce share an anion; no two Zn share an anion; the Pb polyhedra share faces with one another and form chains. All the bonds between cations and anions together form a three-dimensional network.

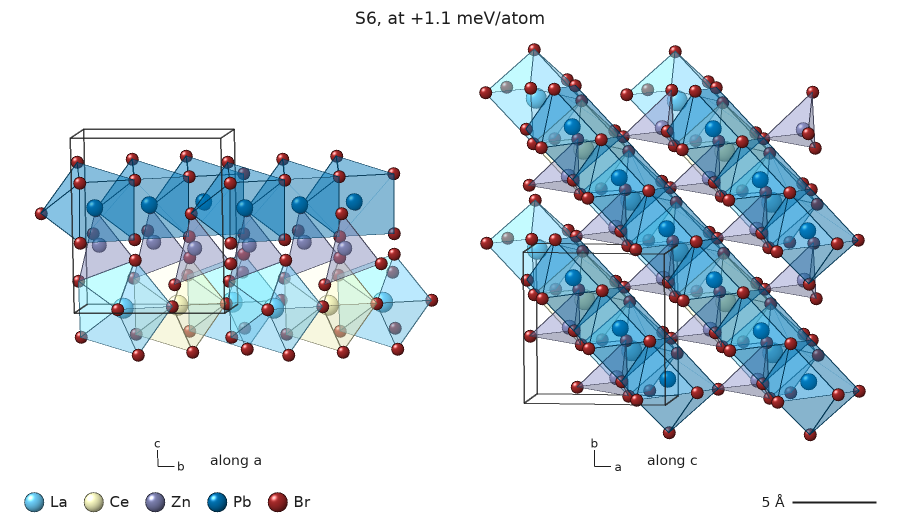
S6, at +1.1 meV/atom, seen along a (left) and along c (right), with its conventional cell outlined. Polyhedra are drawn round La, Ce, Zn and Pb.

S7, with 60 atoms in the cell that was calculated:
P1; a 10.437, b 12.133, c 15.640, α 68.1, β 78.0, γ 90.0
La 0.225 0.317 0.826
La 0.561 0.984 0.159
La 0.823 0.663 0.175
La 0.883 0.656 0.496
Ce 0.490 0.994 0.840
Ce 0.147 0.335 0.510
Zn 0.796 0.802 0.693
Zn 0.309 0.670 0.789
Zn 0.134 0.465 0.033
Zn 0.644 0.339 0.120
Zn 0.472 0.132 0.362
Zn 0.063 0.036 0.444
Pb 0.387 0.679 0.492
Pb 0.317 0.613 0.198
Pb 0.724 0.346 0.824
Pb 0.644 0.282 0.531
Pb 0.063 0.008 0.157
Pb 0.982 0.945 0.862
Br 0.766 0.079 0.790
Br 0.858 0.712 0.970
Br 0.610 0.777 0.818
Br 0.503 0.841 0.037
Br 0.004 0.877 0.705
Br 0.862 0.600 0.706
Br 0.943 0.242 0.897
Br 0.096 0.541 0.869
Br 0.490 0.263 0.739
Br 0.561 0.718 0.272
Br 0.693 0.459 0.956
Br 0.598 0.487 0.190
Br 0.362 0.791 0.624
Br 0.196 0.490 0.640
Br 0.104 0.748 0.123
Br 0.190 0.379 0.307
Br 0.943 0.442 0.152
Br 0.834 0.508 0.372
Br 0.339 0.545 0.040
Br 0.197 0.268 0.035
Br 0.279 0.906 0.234
Br 0.429 0.208 0.201
Br 0.826 0.933 0.069
Br 0.889 0.386 0.606
Br 0.033 0.127 0.287
Br 0.937 0.154 0.522
Br 0.436 0.499 0.817
Br 0.533 0.156 0.974
Br 0.428 0.408 0.458
Br 0.522 0.046 0.637
Br 0.274 0.106 0.480
Br 0.170 0.176 0.701
Br 0.672 0.214 0.372
Br 0.532 0.934 0.369
Br 0.603 0.568 0.565
Br 0.763 0.869 0.535
Br 0.150 0.600 0.406
Br 0.230 0.052 0.936
Br 0.107 0.830 0.485
Br 0.265 0.821 0.857
Br 0.770 0.167 0.151
Br 0.868 0.824 0.304
La has 8 Br at 2.94–3.38 Å; Ce has 8 Br at 2.91–3.45 Å; Zn has 4 Br at 2.36–2.60 Å; Pb has 5 or 6 Br at 2.83–3.38 Å (uncounted ones from 3.40).
Volume 29.84 Å³/atom. Energy +1.4 meV/atom.
By those neighbours, the La polyhedra share edges with one another and form isolated groups; no two Ce share an anion; the Zn polyhedra share corners with one another and form isolated groups; the Pb polyhedra share corners with one another and form isolated groups. All the bonds between cations and anions together form a three-dimensional network.

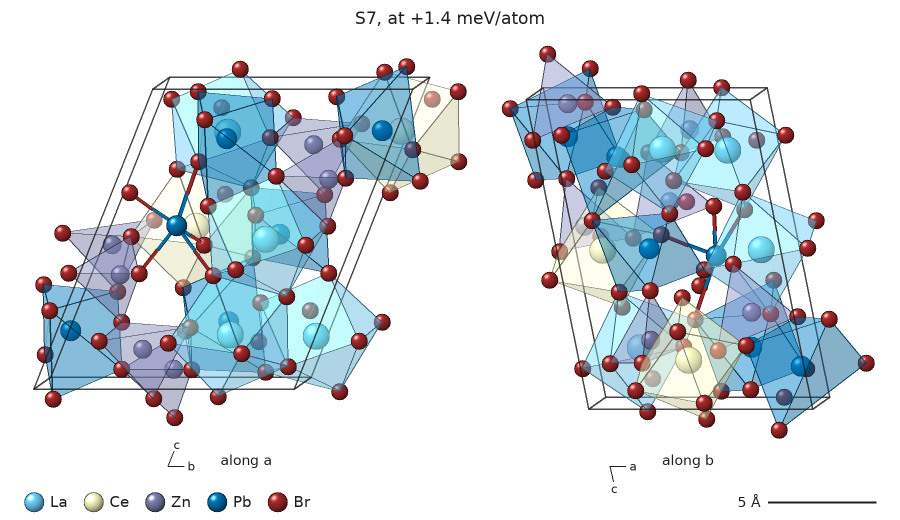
S7, at +1.4 meV/atom, seen along a (left) and along b (right), with its conventional cell outlined. Polyhedra are drawn round La, Ce, Zn and Pb where four to nine neighbours enclose it.

S8, with 60 atoms in the cell that was calculated:
P1; a 10.440, b 12.133, c 15.639, α 68.1, β 78.0, γ 90.0
La 0.224 0.317 0.827
La 0.489 0.994 0.841
La 0.562 0.983 0.159
La 0.883 0.656 0.496
Ce 0.823 0.662 0.175
Ce 0.146 0.335 0.510
Zn 0.796 0.802 0.693
Zn 0.307 0.670 0.789
Zn 0.133 0.465 0.033
Zn 0.644 0.338 0.121
Zn 0.472 0.131 0.362
Zn 0.063 0.035 0.444
Pb 0.387 0.678 0.492
Pb 0.316 0.612 0.198
Pb 0.724 0.345 0.824
Pb 0.643 0.282 0.530
Pb 0.063 0.007 0.158
Pb 0.981 0.944 0.862
Br 0.768 0.081 0.789
Br 0.857 0.711 0.972
Br 0.609 0.776 0.818
Br 0.503 0.839 0.039
Br 0.003 0.876 0.706
Br 0.862 0.599 0.706
Br 0.941 0.242 0.897
Br 0.094 0.541 0.869
Br 0.488 0.264 0.738
Br 0.563 0.717 0.272
Br 0.692 0.458 0.957
Br 0.599 0.488 0.190
Br 0.361 0.790 0.624
Br 0.196 0.490 0.640
Br 0.101 0.746 0.125
Br 0.189 0.379 0.308
Br 0.942 0.443 0.152
Br 0.833 0.509 0.370
Br 0.338 0.545 0.040
Br 0.196 0.269 0.035
Br 0.279 0.905 0.234
Br 0.429 0.208 0.201
Br 0.826 0.931 0.070
Br 0.888 0.386 0.605
Br 0.033 0.127 0.287
Br 0.937 0.154 0.522
Br 0.434 0.499 0.817
Br 0.533 0.155 0.973
Br 0.427 0.408 0.458
Br 0.522 0.047 0.635
Br 0.274 0.106 0.481
Br 0.169 0.175 0.701
Br 0.672 0.214 0.371
Br 0.531 0.934 0.370
Br 0.603 0.568 0.565
Br 0.763 0.869 0.535
Br 0.149 0.599 0.406
Br 0.226 0.051 0.937
Br 0.106 0.830 0.485
Br 0.262 0.820 0.857
Br 0.770 0.166 0.150
Br 0.867 0.825 0.304
La has 8 Br at 2.94–3.42 Å; Ce has 8 Br at 2.92–3.40 Å; Zn has 4 Br at 2.36–2.60 Å; Pb has 5 or 6 Br at 2.83–3.36 Å (uncounted ones from 3.41).
Volume 29.84 Å³/atom. Energy +1.4 meV/atom.
By those neighbours, the La polyhedra share edges with one another and form isolated groups; no two Ce share an anion; the Zn polyhedra share corners with one another and form isolated groups; the Pb polyhedra share corners with one another and form isolated groups. All the bonds between cations and anions together form a three-dimensional network.

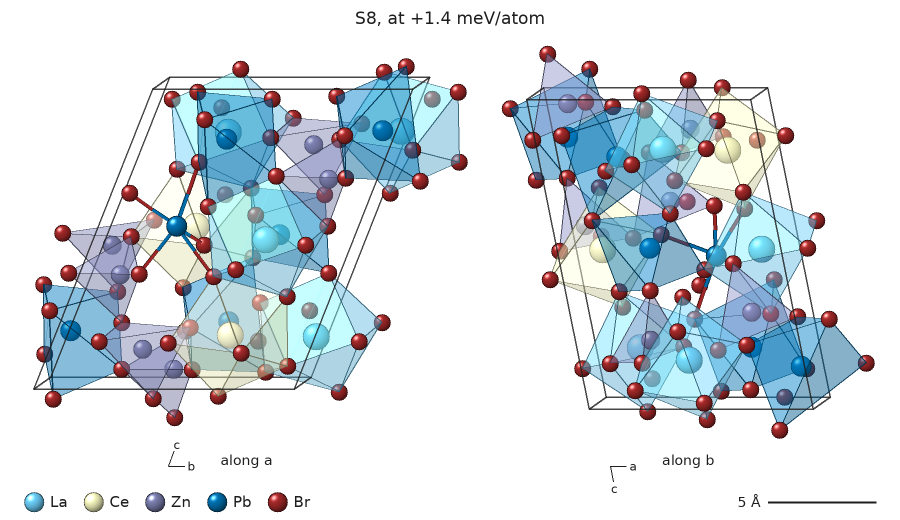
S8, at +1.4 meV/atom, seen along a (left) and along b (right), with its conventional cell outlined. Polyhedra are drawn round La, Ce, Zn and Pb where four to nine neighbours enclose it.

S9, with 60 atoms in the cell that was calculated:
P1; a 10.439, b 12.132, c 15.634, α 68.1, β 78.0, γ 90.0
La 0.225 0.318 0.826
La 0.490 0.995 0.840
La 0.561 0.984 0.159
La 0.823 0.663 0.175
Ce 0.883 0.656 0.496
Ce 0.146 0.335 0.510
Zn 0.796 0.802 0.693
Zn 0.307 0.670 0.788
Zn 0.133 0.465 0.033
Zn 0.643 0.339 0.120
Zn 0.472 0.132 0.361
Zn 0.062 0.035 0.444
Pb 0.387 0.679 0.492
Pb 0.316 0.613 0.198
Pb 0.725 0.346 0.823
Pb 0.644 0.283 0.530
Pb 0.063 0.007 0.158
Pb 0.982 0.945 0.861
Br 0.769 0.082 0.788
Br 0.858 0.712 0.970
Br 0.610 0.776 0.817
Br 0.504 0.840 0.038
Br 0.004 0.877 0.705
Br 0.863 0.600 0.704
Br 0.942 0.243 0.897
Br 0.095 0.541 0.869
Br 0.489 0.265 0.737
Br 0.561 0.718 0.272
Br 0.692 0.459 0.956
Br 0.597 0.488 0.190
Br 0.361 0.791 0.623
Br 0.196 0.490 0.639
Br 0.104 0.748 0.123
Br 0.189 0.379 0.307
Br 0.943 0.442 0.151
Br 0.834 0.509 0.372
Br 0.339 0.546 0.040
Br 0.197 0.269 0.035
Br 0.278 0.906 0.234
Br 0.429 0.208 0.200
Br 0.826 0.933 0.070
Br 0.888 0.388 0.604
Br 0.032 0.127 0.287
Br 0.936 0.154 0.522
Br 0.435 0.499 0.816
Br 0.533 0.155 0.973
Br 0.427 0.409 0.457
Br 0.523 0.047 0.634
Br 0.273 0.107 0.480
Br 0.170 0.176 0.700
Br 0.672 0.214 0.371
Br 0.532 0.934 0.369
Br 0.605 0.570 0.563
Br 0.763 0.868 0.534
Br 0.148 0.600 0.406
Br 0.227 0.052 0.936
Br 0.105 0.830 0.485
Br 0.263 0.820 0.857
Br 0.770 0.167 0.150
Br 0.868 0.823 0.305
La has 8 Br at 2.94–3.42 Å; Ce has 8 Br at 2.92–3.35 Å; Zn has 4 Br at 2.36–2.61 Å; Pb has 5 or 6 Br at 2.83–3.39 Å (uncounted ones from 3.40).
Volume 29.84 Å³/atom. Energy +1.4 meV/atom.
By those neighbours, the La polyhedra share edges with one another and form isolated groups; the Ce polyhedra share edges with one another and form isolated groups; the Zn polyhedra share corners with one another and form isolated groups; the Pb polyhedra share corners with one another and form isolated groups. All the bonds between cations and anions together form a three-dimensional network.

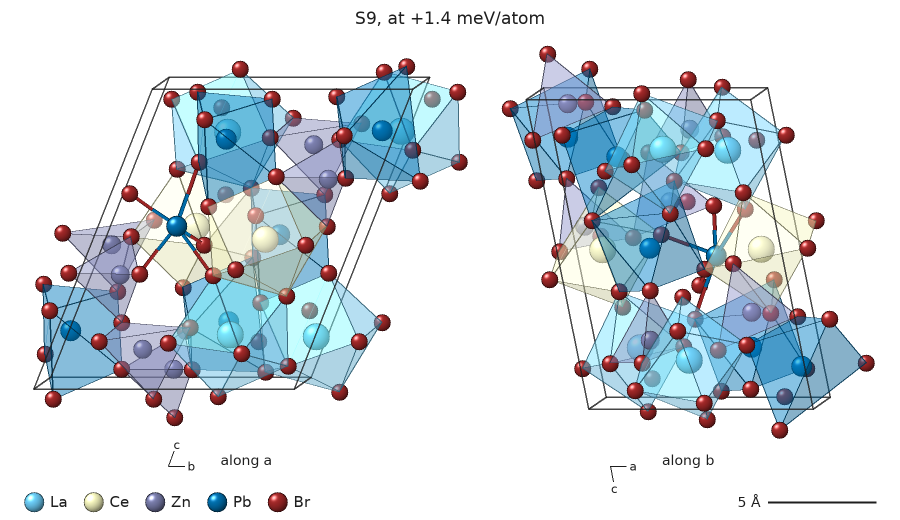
S9, at +1.4 meV/atom, seen along a (left) and along b (right), with its conventional cell outlined. Polyhedra are drawn round La, Ce, Zn and Pb where four to nine neighbours enclose it.

S10, with 60 atoms in the cell that was calculated:
P1; a 12.265, b 12.749, c 12.752, α 90.2, β 109.4, γ 110.3
La 0.018 0.693 0.984
La 0.589 0.047 0.842
La 0.009 0.025 0.975
La 0.586 0.883 0.338
Ce 0.006 0.859 0.477
Ce 0.017 0.525 0.487
Zn 0.365 0.755 0.539
Zn 0.342 0.123 0.582
Zn 0.366 0.414 0.541
Zn 0.372 0.971 0.033
Zn 0.342 0.288 0.087
Zn 0.364 0.581 0.035
Pb 0.002 0.352 0.983
Pb 0.620 0.399 0.857
Pb 0.603 0.717 0.859
Pb 0.000 0.189 0.475
Pb 0.610 0.217 0.359
Pb 0.612 0.545 0.359
Br 0.172 0.063 0.405
Br 0.289 0.624 0.656
Br 0.753 0.943 0.003
Br 0.430 0.139 0.918
Br 0.594 0.054 0.174
Br 0.020 0.700 0.640
Br 0.850 0.482 0.815
Br 0.172 0.588 0.907
Br 0.304 0.948 0.660
Br 0.752 0.267 0.001
Br 0.422 0.326 0.406
Br 0.571 0.205 0.663
Br 0.028 0.028 0.640
Br 0.845 0.797 0.820
Br 0.153 0.905 0.895
Br 0.303 0.277 0.663
Br 0.760 0.440 0.514
Br 0.430 0.846 0.910
Br 0.565 0.549 0.661
Br 0.030 0.361 0.644
Br 0.844 0.126 0.810
Br 0.175 0.234 0.906
Br 0.310 0.811 0.144
Br 0.748 0.775 0.501
Br 0.439 0.991 0.406
Br 0.574 0.875 0.665
Br 0.022 0.863 0.141
Br 0.854 0.320 0.318
Br 0.175 0.422 0.410
Br 0.295 0.105 0.152
Br 0.757 0.098 0.502
Br 0.419 0.495 0.900
Br 0.567 0.373 0.162
Br 0.030 0.194 0.144
Br 0.852 0.633 0.321
Br 0.162 0.745 0.406
Br 0.298 0.446 0.159
Br 0.757 0.606 0.013
Br 0.418 0.675 0.395
Br 0.567 0.709 0.160
Br 0.035 0.533 0.146
Br 0.844 0.954 0.310
La has 8 Br at 2.91–3.27 Å; Ce has 8 Br at 2.87–3.40 Å; Zn has 4 or 6 Br at 2.39–2.86 Å; Pb has 6 to 8 Br at 2.88–3.46 Å (uncounted ones from 3.48).
Volume 29.13 Å³/atom. Energy +1.8 meV/atom.
By those neighbours, the La polyhedra share corners, edges and faces with one another and form isolated groups; the Ce polyhedra share faces with one another and form isolated groups; the Zn polyhedra share corners with one another and form isolated groups; the Pb polyhedra share edges and faces with one another and form isolated groups. All the bonds between cations and anions together form a three-dimensional network.

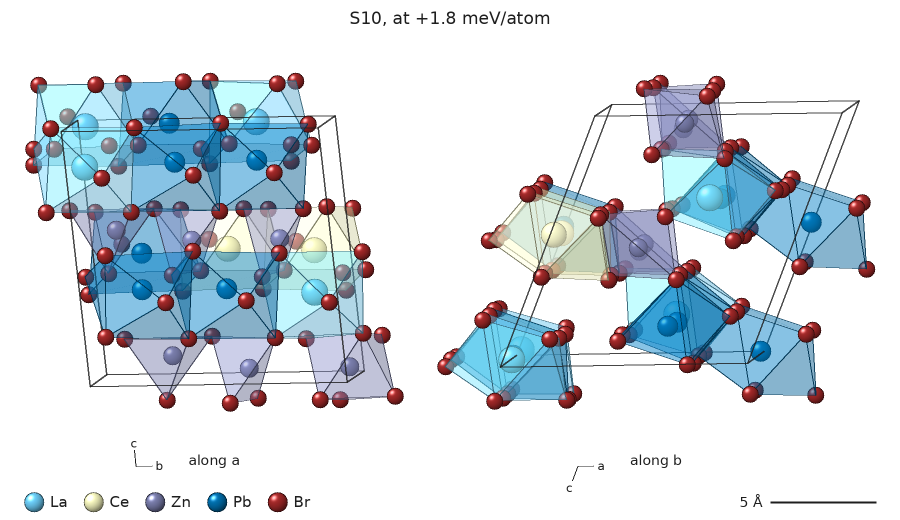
S10, at +1.8 meV/atom, seen along a (left) and along b (right), with its conventional cell outlined. Polyhedra are drawn round La, Ce, Zn and Pb.

S11, with 60 atoms in the cell that was calculated:
P1; a 9.036, b 11.185, c 18.050, α 74.1, β 89.6, γ 89.3
La 0.973 0.005 0.483
La 0.306 0.006 0.818
La 0.490 0.579 0.812
La 0.641 0.009 0.652
Ce 0.984 0.010 0.988
Ce 0.653 0.013 0.155
Zn 0.794 0.371 0.450
Zn 0.375 0.363 0.172
Zn 0.135 0.341 0.344
Zn 0.825 0.334 0.020
Zn 0.477 0.366 0.614
Zn 0.142 0.366 0.781
Pb 0.319 0.996 0.323
Pb 0.147 0.615 0.470
Pb 0.836 0.610 0.140
Pb 0.489 0.613 0.298
Pb 0.166 0.586 0.979
Pb 0.822 0.592 0.647
Br 0.372 0.168 0.140
Br 0.053 0.291 0.481
Br 0.759 0.755 0.251
Br 0.421 0.420 0.479
Br 0.797 0.568 0.478
Br 0.977 0.016 0.147
Br 0.020 0.846 0.375
Br 0.009 0.170 0.316
Br 0.742 0.281 0.151
Br 0.420 0.751 0.417
Br 0.113 0.418 0.142
Br 0.488 0.564 0.137
Br 0.638 0.023 0.314
Br 0.711 0.849 0.043
Br 0.683 0.163 0.480
Br 0.391 0.296 0.314
Br 0.099 0.754 0.083
Br 0.754 0.422 0.312
Br 0.133 0.565 0.306
Br 0.297 0.025 0.479
Br 0.383 0.851 0.197
Br 0.347 0.161 0.648
Br 0.065 0.281 0.980
Br 0.748 0.753 0.753
Br 0.433 0.427 0.969
Br 0.818 0.560 0.978
Br 0.966 0.022 0.645
Br 0.035 0.851 0.877
Br 0.017 0.164 0.816
Br 0.721 0.284 0.644
Br 0.425 0.751 0.913
Br 0.086 0.418 0.645
Br 0.467 0.568 0.643
Br 0.630 0.024 0.813
Br 0.697 0.850 0.542
Br 0.694 0.164 0.983
Br 0.393 0.294 0.807
Br 0.086 0.753 0.585
Br 0.756 0.428 0.807
Br 0.146 0.569 0.807
Br 0.307 0.022 0.977
Br 0.369 0.843 0.709
La has 8 Br at 2.92–3.34 Å; Ce has 8 Br at 2.90–3.13 Å; Zn has 4 Br at 2.39–2.51 Å; Pb has 7 or 8 Br at 2.91–3.58 Å (uncounted ones from 3.60).
Volume 29.23 Å³/atom. Energy +1.9 meV/atom.
By those neighbours, the La polyhedra share corners, edges and faces with one another and form chains; the Ce polyhedra share faces with one another and form isolated groups; the Zn polyhedra share corners with one another and form isolated groups; the Pb polyhedra share edges and faces with one another and form isolated groups. All the bonds between cations and anions together form a three-dimensional network.

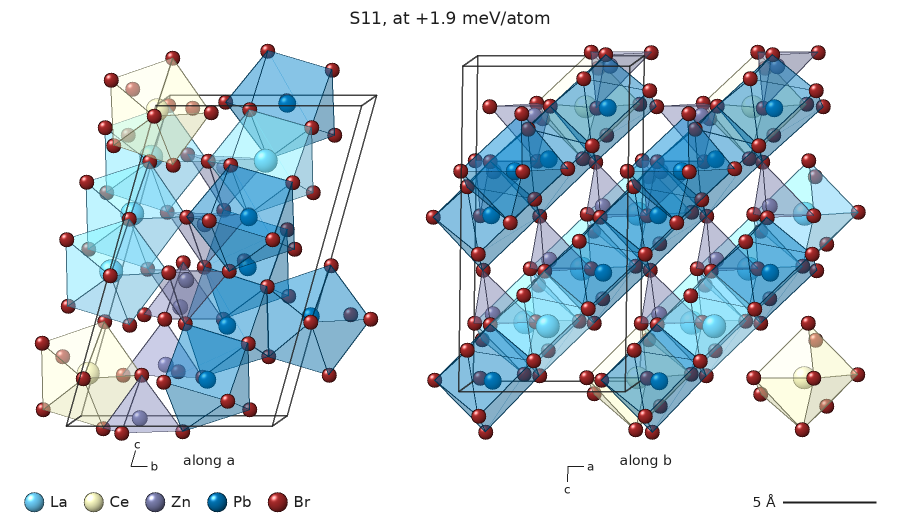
S11, at +1.9 meV/atom, seen along a (left) and along b (right), with its conventional cell outlined. Polyhedra are drawn round La, Ce, Zn and Pb.

S12, with 60 atoms in the cell that was calculated:
P1; a 9.035, b 11.186, c 18.048, α 74.0, β 89.6, γ 89.3
La 0.309 0.006 0.823
La 0.982 0.010 0.992
La 0.644 0.009 0.657
La 0.492 0.579 0.817
Ce 0.975 0.004 0.489
Ce 0.652 0.013 0.161
Zn 0.795 0.371 0.455
Zn 0.374 0.363 0.178
Zn 0.133 0.342 0.349
Zn 0.823 0.335 0.025
Zn 0.479 0.367 0.619
Zn 0.145 0.367 0.786
Pb 0.316 0.996 0.327
Pb 0.147 0.616 0.475
Pb 0.835 0.610 0.146
Pb 0.488 0.613 0.303
Pb 0.166 0.586 0.984
Pb 0.824 0.592 0.651
Br 0.370 0.169 0.145
Br 0.054 0.291 0.486
Br 0.758 0.755 0.257
Br 0.422 0.420 0.484
Br 0.797 0.568 0.483
Br 0.976 0.016 0.153
Br 0.018 0.847 0.381
Br 0.006 0.169 0.323
Br 0.741 0.282 0.157
Br 0.418 0.752 0.422
Br 0.112 0.418 0.147
Br 0.487 0.564 0.142
Br 0.635 0.024 0.319
Br 0.708 0.849 0.048
Br 0.686 0.162 0.485
Br 0.389 0.296 0.320
Br 0.098 0.753 0.088
Br 0.753 0.422 0.318
Br 0.131 0.566 0.311
Br 0.295 0.026 0.484
Br 0.381 0.852 0.203
Br 0.349 0.161 0.653
Br 0.064 0.283 0.985
Br 0.750 0.753 0.758
Br 0.433 0.428 0.974
Br 0.759 0.428 0.812
Br 0.969 0.023 0.649
Br 0.037 0.851 0.880
Br 0.020 0.165 0.819
Br 0.724 0.284 0.648
Br 0.426 0.751 0.918
Br 0.089 0.419 0.649
Br 0.469 0.568 0.648
Br 0.634 0.024 0.818
Br 0.701 0.851 0.547
Br 0.691 0.165 0.989
Br 0.396 0.294 0.812
Br 0.087 0.754 0.590
Br 0.817 0.561 0.984
Br 0.148 0.569 0.811
Br 0.308 0.023 0.982
Br 0.372 0.844 0.713
La has 8 Br at 2.92–3.34 Å; Ce has 8 Br at 2.90–3.27 Å; Zn has 4 Br at 2.39–2.51 Å; Pb has 7 or 8 Br at 2.90–3.59 Å (uncounted ones from 3.60).
Volume 29.23 Å³/atom. Energy +1.9 meV/atom.
By those neighbours, the La polyhedra share corners, edges and faces with one another and form chains; no two Ce share an anion; the Zn polyhedra share corners with one another and form isolated groups; the Pb polyhedra share edges and faces with one another and form isolated groups. All the bonds between cations and anions together form a three-dimensional network.

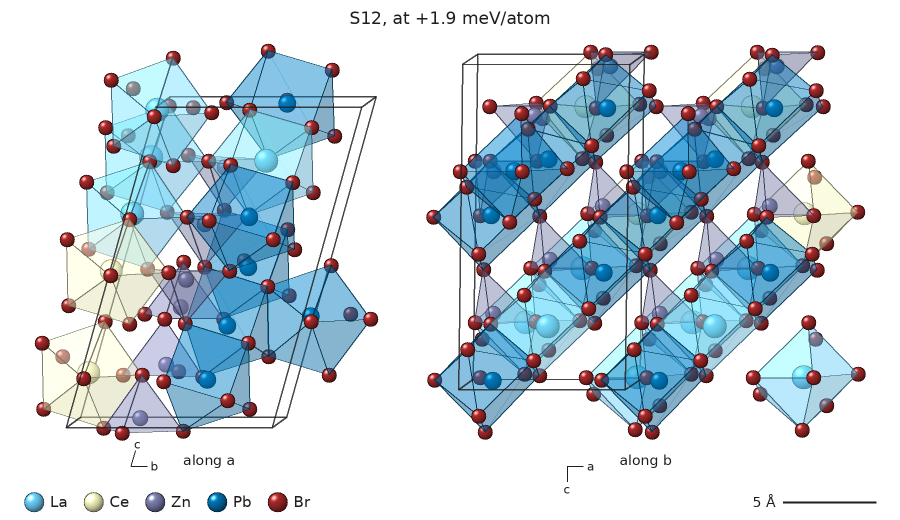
S12, at +1.9 meV/atom, seen along a (left) and along b (right), with its conventional cell outlined. Polyhedra are drawn round La, Ce, Zn and Pb.

S13, with 60 atoms in the cell that was calculated:
P1; a 12.275, b 12.764, c 12.817, α 90.0, β 109.8, γ 110.2
La 0.014 0.017 0.988
La 0.011 0.853 0.487
La 0.590 0.373 0.846
La 0.590 0.875 0.347
Ce 0.014 0.516 0.488
Ce 0.014 0.354 0.987
Zn 0.365 0.745 0.547
Zn 0.337 0.109 0.588
Zn 0.363 0.413 0.533
Zn 0.366 0.365 0.046
Zn 0.361 0.688 0.031
Zn 0.338 0.972 0.090
Pb 0.988 0.675 0.975
Pb 0.610 0.733 0.854
Pb 0.604 0.055 0.867
Pb 0.994 0.180 0.474
Pb 0.603 0.210 0.360
Pb 0.609 0.537 0.360
Br 0.172 0.058 0.408
Br 0.289 0.604 0.655
Br 0.756 0.271 0.012
Br 0.423 0.477 0.902
Br 0.567 0.370 0.168
Br 0.020 0.686 0.645
Br 0.847 0.811 0.815
Br 0.173 0.915 0.910
Br 0.284 0.937 0.664
Br 0.746 0.591 0.000
Br 0.419 0.324 0.403
Br 0.565 0.197 0.663
Br 0.026 0.028 0.644
Br 0.852 0.133 0.828
Br 0.166 0.235 0.913
Br 0.305 0.276 0.660
Br 0.755 0.430 0.514
Br 0.434 0.168 0.905
Br 0.567 0.533 0.665
Br 0.026 0.352 0.643
Br 0.842 0.444 0.815
Br 0.165 0.558 0.903
Br 0.288 0.113 0.164
Br 0.750 0.768 0.507
Br 0.434 0.980 0.402
Br 0.566 0.876 0.667
Br 0.023 0.191 0.147
Br 0.845 0.309 0.318
Br 0.167 0.413 0.405
Br 0.288 0.451 0.155
Br 0.753 0.093 0.505
Br 0.419 0.817 0.903
Br 0.564 0.700 0.164
Br 0.027 0.526 0.143
Br 0.852 0.629 0.324
Br 0.164 0.735 0.412
Br 0.305 0.785 0.160
Br 0.755 0.933 0.014
Br 0.424 0.666 0.406
Br 0.568 0.036 0.164
Br 0.022 0.848 0.143
Br 0.842 0.950 0.314
La has 8 Br at 2.92–3.29 Å; Ce has 8 Br at 2.89–3.13 Å; Zn has 4 Br at 2.37–2.51 Å; Pb has 6 or 7 Br at 2.87–3.42 Å (uncounted ones from 3.48).
Volume 29.29 Å³/atom. Energy +2.0 meV/atom.
By those neighbours, the La polyhedra share edges with one another and form isolated groups; no two Ce share an anion; the Zn polyhedra share corners with one another and form isolated groups; the Pb polyhedra share edges and faces with one another and form isolated groups. All the bonds between cations and anions together form a three-dimensional network.

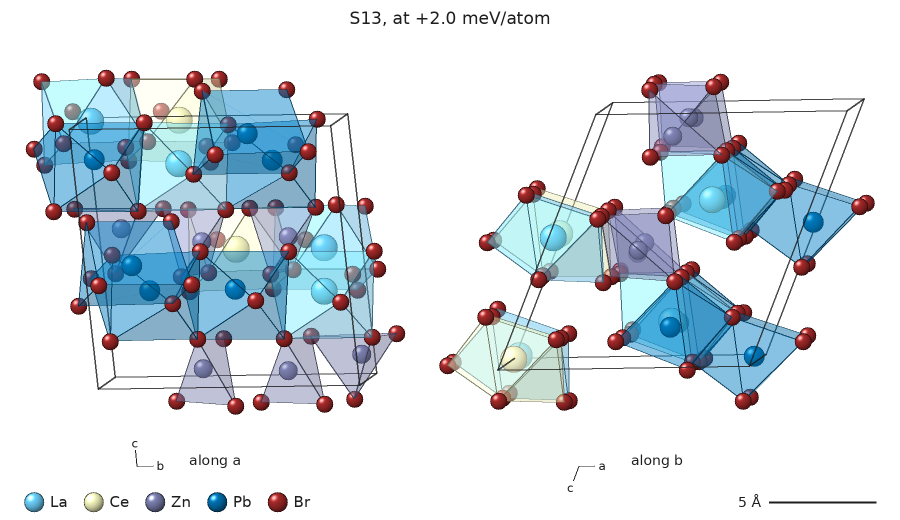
S13, at +2.0 meV/atom, seen along a (left) and along b (right), with its conventional cell outlined. Polyhedra are drawn round La, Ce, Zn and Pb.

S14, with 60 atoms in the cell that was calculated:
P1; a 12.275, b 12.764, c 12.815, α 90.1, β 109.8, γ 110.2
La 0.592 0.376 0.846
La 0.016 0.519 0.486
La 0.017 0.356 0.986
La 0.593 0.878 0.347
Ce 0.017 0.019 0.989
Ce 0.013 0.856 0.488
Zn 0.367 0.748 0.546
Zn 0.340 0.111 0.588
Zn 0.366 0.414 0.533
Zn 0.369 0.366 0.045
Zn 0.363 0.692 0.031
Zn 0.341 0.975 0.090
Pb 0.991 0.678 0.975
Pb 0.613 0.736 0.854
Pb 0.606 0.057 0.867
Pb 0.996 0.182 0.474
Pb 0.606 0.212 0.360
Pb 0.612 0.540 0.359
Br 0.173 0.059 0.408
Br 0.292 0.608 0.655
Br 0.759 0.273 0.011
Br 0.425 0.478 0.902
Br 0.570 0.372 0.168
Br 0.022 0.691 0.645
Br 0.850 0.815 0.816
Br 0.174 0.918 0.911
Br 0.286 0.939 0.663
Br 0.748 0.593 0.999
Br 0.422 0.325 0.402
Br 0.568 0.199 0.663
Br 0.028 0.029 0.643
Br 0.855 0.132 0.827
Br 0.169 0.234 0.913
Br 0.308 0.277 0.659
Br 0.757 0.433 0.513
Br 0.437 0.169 0.904
Br 0.570 0.536 0.665
Br 0.029 0.354 0.644
Br 0.843 0.447 0.813
Br 0.168 0.563 0.902
Br 0.289 0.114 0.164
Br 0.753 0.771 0.507
Br 0.437 0.983 0.402
Br 0.569 0.879 0.667
Br 0.026 0.190 0.147
Br 0.847 0.310 0.317
Br 0.171 0.415 0.405
Br 0.291 0.453 0.155
Br 0.756 0.096 0.505
Br 0.422 0.820 0.903
Br 0.566 0.703 0.163
Br 0.029 0.530 0.144
Br 0.854 0.635 0.324
Br 0.166 0.741 0.412
Br 0.307 0.788 0.160
Br 0.759 0.935 0.015
Br 0.427 0.669 0.406
Br 0.570 0.039 0.164
Br 0.025 0.851 0.142
Br 0.845 0.951 0.316
La has 8 Br at 2.93–3.30 Å; Ce has 8 Br at 2.89–3.13 Å; Zn has 4 Br at 2.37–2.52 Å; Pb has 6 or 7 Br at 2.87–3.42 Å (uncounted ones from 3.50).
Volume 29.29 Å³/atom. Energy +2.0 meV/atom.
By those neighbours, the La polyhedra share edges with one another and form isolated groups; no two Ce share an anion; the Zn polyhedra share corners with one another and form isolated groups; the Pb polyhedra share edges and faces with one another and form isolated groups. All the bonds between cations and anions together form a three-dimensional network.

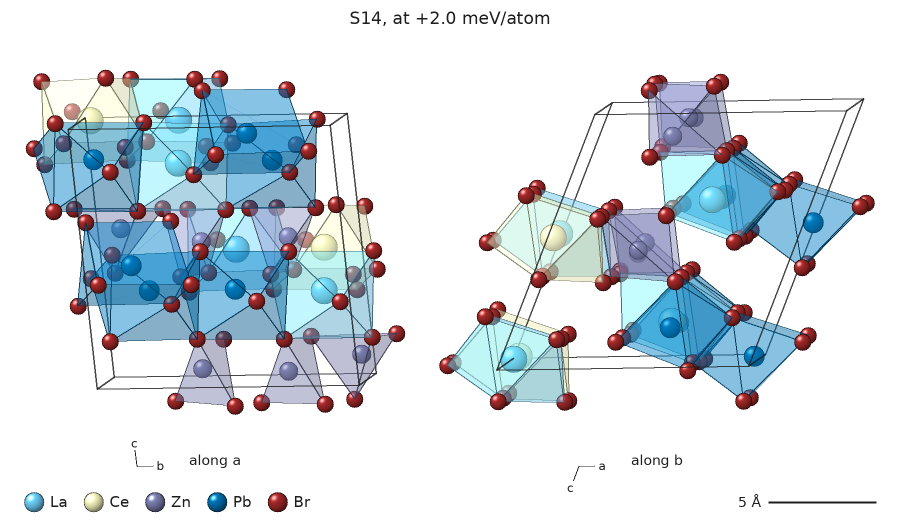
S14, at +2.0 meV/atom, seen along a (left) and along b (right), with its conventional cell outlined. Polyhedra are drawn round La, Ce, Zn and Pb.

S335, with 60 atoms in the cell that was calculated:
P1; a 10.271, b 14.040, c 14.528, α 108.9, β 99.8, γ 105.9
La 0.435 0.283 0.782
La 0.979 0.305 0.806
La 0.768 0.950 0.449
La 0.312 0.971 0.472
Ce 0.100 0.617 0.116
Ce 0.645 0.638 0.139
Zn 0.669 0.132 0.988
Zn 0.532 0.668 0.814
Zn 0.335 0.466 0.320
Zn 0.197 0.001 0.147
Zn 0.002 0.798 0.654
Zn 0.865 0.335 0.481
Pb 0.889 0.623 0.795
Pb 0.260 0.229 0.059
Pb 0.555 0.955 0.127
Pb 0.925 0.562 0.391
Pb 0.223 0.289 0.461
Pb 0.594 0.896 0.725
Br 0.491 0.951 0.916
Br 0.425 0.133 0.168
Br 0.820 0.123 0.878
Br 0.561 0.498 0.743
Br 0.859 0.673 0.023
Br 0.418 0.050 0.703
Br 0.828 0.505 0.159
Br 0.450 0.219 0.564
Br 0.846 0.389 0.651
Br 0.526 0.241 0.979
Br 0.376 0.695 0.691
Br 0.784 0.145 0.150
Br 0.430 0.457 0.961
Br 0.748 0.371 0.866
Br 0.157 0.284 0.250
Br 0.092 0.467 0.501
Br 0.486 0.456 0.210
Br 0.227 0.830 0.077
Br 0.525 0.006 0.354
Br 0.085 0.386 0.038
Br 0.496 0.836 0.492
Br 0.116 0.554 0.900
Br 0.513 0.722 0.984
Br 0.191 0.574 0.311
Br 0.042 0.028 0.025
Br 0.451 0.479 0.482
Br 0.095 0.788 0.293
Br 0.412 0.700 0.196
Br 0.824 0.617 0.583
Br 0.760 0.800 0.835
Br 0.152 0.789 0.543
Br 0.894 0.164 0.410
Br 0.193 0.342 0.689
Br 0.750 0.716 0.368
Br 0.163 0.171 0.826
Br 0.781 0.884 0.230
Br 0.178 0.055 0.317
Br 0.860 0.907 0.646
Br 0.708 0.361 0.358
Br 0.118 0.812 0.816
Br 0.761 0.122 0.627
Br 0.082 0.037 0.533
La has 8 Br at 2.94–3.21 Å; Ce has 8 Br at 2.91–3.20 Å; Zn has 4 Br at 2.37–2.45 Å; Pb has 7 Br at 2.91–3.25 Å.
Volume 30.45 Å³/atom. Energy +4.3 meV/atom.
By those neighbours, the La polyhedra share corners and edges with one another and form chains; the Ce polyhedra share corners and edges with one another and form chains; no two Zn share an anion; the Pb polyhedra share corners with one another and form chains. All the bonds between cations and anions together form a three-dimensional network.

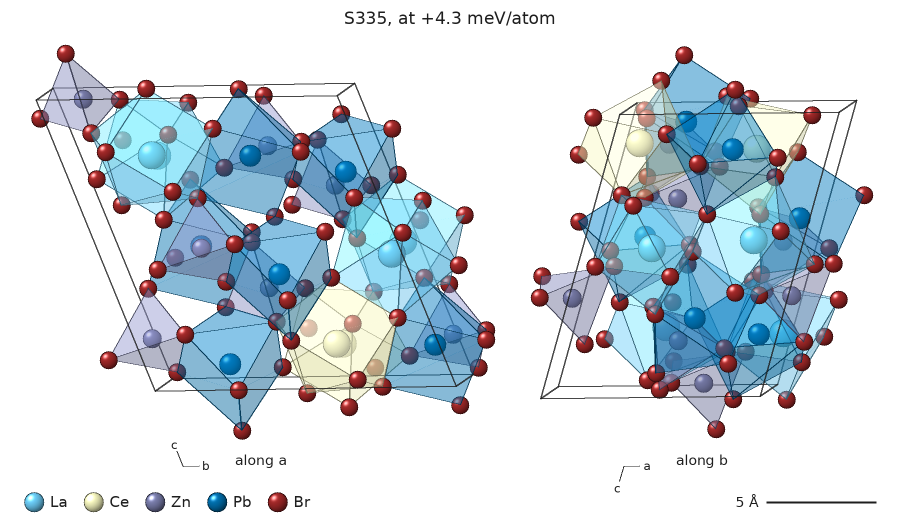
S335, at +4.3 meV/atom, seen along a (left) and along b (right), with its conventional cell outlined. Polyhedra are drawn round La, Ce, Zn and Pb.

S375, with 60 atoms in the cell that was calculated:
P1; a 10.463, b 12.095, c 15.664, α 68.0, β 77.6, γ 89.5
La 0.215 0.317 0.832
La 0.482 0.993 0.848
La 0.323 0.641 0.204
La 0.807 0.670 0.177
Ce 0.893 0.657 0.498
Ce 0.160 0.332 0.513
Zn 0.804 0.801 0.704
Zn 0.296 0.667 0.800
Zn 0.122 0.464 0.043
Zn 0.613 0.339 0.123
Zn 0.491 0.080 0.467
Zn 0.979 0.010 0.456
Pb 0.394 0.683 0.499
Pb 0.708 0.342 0.831
Pb 0.554 0.020 0.174
Pb 0.667 0.300 0.528
Pb 0.051 0.005 0.163
Pb 0.968 0.952 0.872
Br 0.761 0.081 0.785
Br 0.849 0.716 0.973
Br 0.601 0.779 0.812
Br 0.501 0.823 0.036
Br 0.004 0.884 0.710
Br 0.864 0.604 0.706
Br 0.932 0.242 0.899
Br 0.084 0.541 0.877
Br 0.480 0.262 0.740
Br 0.541 0.716 0.281
Br 0.682 0.462 0.958
Br 0.580 0.497 0.191
Br 0.347 0.789 0.635
Br 0.196 0.491 0.644
Br 0.091 0.745 0.129
Br 0.201 0.395 0.307
Br 0.930 0.448 0.160
Br 0.838 0.515 0.375
Br 0.324 0.549 0.049
Br 0.182 0.268 0.041
Br 0.273 0.893 0.228
Br 0.413 0.213 0.198
Br 0.818 0.936 0.075
Br 0.900 0.393 0.606
Br 0.030 0.126 0.291
Br 0.935 0.163 0.524
Br 0.425 0.496 0.823
Br 0.533 0.145 0.973
Br 0.435 0.414 0.467
Br 0.527 0.053 0.628
Br 0.266 0.115 0.482
Br 0.165 0.174 0.709
Br 0.673 0.224 0.377
Br 0.526 0.934 0.394
Br 0.614 0.579 0.571
Br 0.768 0.879 0.538
Br 0.160 0.604 0.407
Br 0.220 0.051 0.944
Br 0.104 0.835 0.485
Br 0.256 0.824 0.862
Br 0.768 0.186 0.154
Br 0.854 0.824 0.314
La has 8 Br at 2.94–3.43 Å; Ce has 8 Br at 2.91–3.37 Å; Zn has 4 Br at 2.36–2.53 Å; Pb has 5 to 7 Br at 2.83–3.41 Å (uncounted ones from 3.46).
Volume 29.82 Å³/atom. Energy +4.5 meV/atom.
By those neighbours, the La polyhedra share corners and edges with one another and form chains; the Ce polyhedra share edges with one another and form isolated groups; the Zn polyhedra share corners with one another and form isolated groups; the Pb polyhedra share corners and edges with one another and form chains. All the bonds between cations and anions together form a three-dimensional network.

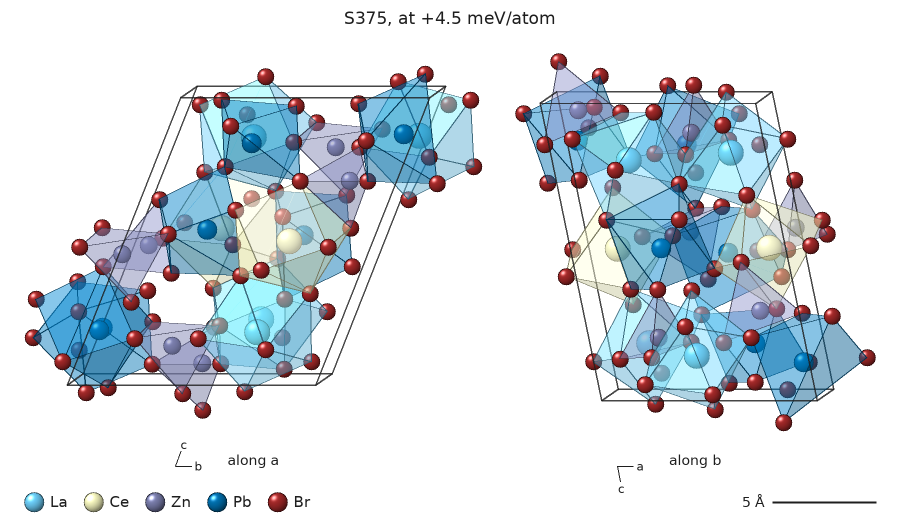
S375, at +4.5 meV/atom, seen along a (left) and along b (right), with its conventional cell outlined. Polyhedra are drawn round La, Ce, Zn and Pb.

S445, with 60 atoms in the cell that was calculated:
P1; a 10.218, b 12.795, c 15.665, α 113.4, β 103.2, γ 94.5
La 0.266 0.843 0.693
La 0.587 0.841 0.366
La 0.739 0.832 0.719
La 0.260 0.173 0.275
Ce 0.930 0.848 0.029
Ce 0.401 0.846 0.056
Zn 0.006 0.482 0.080
Zn 0.067 0.512 0.356
Zn 0.329 0.479 0.737
Zn 0.610 0.486 0.972
Zn 0.658 0.525 0.256
Zn 0.920 0.487 0.639
Pb 0.082 0.868 0.393
Pb 0.586 0.152 0.945
Pb 0.728 0.180 0.313
Pb 0.911 0.175 0.623
Pb 0.088 0.191 0.971
Pb 0.408 0.181 0.631
Br 0.298 0.113 0.862
Br 0.616 0.308 0.842
Br 0.540 0.411 0.079
Br 0.543 0.111 0.113
Br 0.823 0.416 0.304
Br 0.064 0.691 0.494
Br 0.367 0.857 0.460
Br 0.126 0.595 0.252
Br 0.531 0.996 0.726
Br 0.464 0.001 0.272
Br 0.845 0.594 0.029
Br 0.880 0.308 0.069
Br 0.787 0.699 0.269
Br 0.115 0.864 0.208
Br 0.619 0.113 0.525
Br 0.946 0.316 0.504
Br 0.874 0.404 0.743
Br 0.879 0.112 0.777
Br 0.145 0.417 0.975
Br 0.414 0.699 0.161
Br 0.697 0.854 0.109
Br 0.453 0.592 0.915
Br 0.841 0.000 0.384
Br 0.815 0.996 0.936
Br 0.169 0.593 0.697
Br 0.216 0.309 0.739
Br 0.128 0.700 0.953
Br 0.441 0.858 0.880
Br 0.959 0.111 0.196
Br 0.271 0.316 0.170
Br 0.210 0.403 0.412
Br 0.214 0.123 0.441
Br 0.479 0.409 0.641
Br 0.754 0.692 0.836
Br 0.041 0.858 0.784
Br 0.777 0.594 0.582
Br 0.193 0.003 0.057
Br 0.145 0.999 0.609
Br 0.514 0.598 0.353
Br 0.538 0.315 0.389
Br 0.456 0.689 0.619
Br 0.777 0.861 0.546
La has 7 or 8 Br at 2.91–3.42 Å; Ce has 8 Br at 2.91–3.30 Å; Zn has 4 Br at 2.35–2.56 Å; Pb has 7 or 8 Br at 2.84–3.44 Å.
Volume 29.93 Å³/atom. Energy +5.3 meV/atom.
By those neighbours, the La polyhedra share corners and edges with one another and form chains; the Ce polyhedra share corners and edges with one another and form chains; the Zn polyhedra share corners with one another and form isolated groups; the Pb polyhedra share corners and edges with one another and form sheets. All the bonds between cations and anions together form a three-dimensional network.

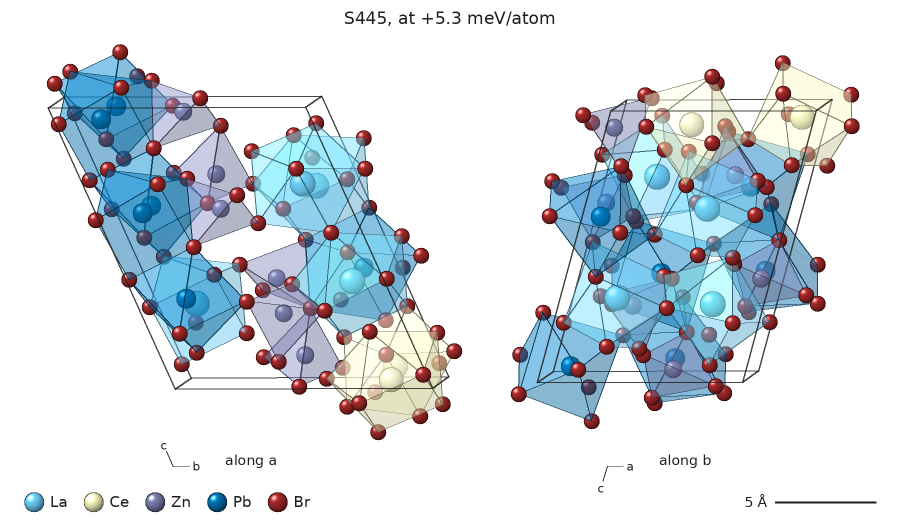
S445, at +5.3 meV/atom, seen along a (left) and along b (right), with its conventional cell outlined. Polyhedra are drawn round La, Ce, Zn and Pb.

The lowest state's formation energy from the elements is -1.483 eV per atom. It lies at +37.1 meV/atom against the lowest mixture of the competing phases that were tried. At 0 K in this potential, La2CeZn3Pb3Br21 is unstable against decomposition into CeBr3, LaBr3, PbBr2 and ZnBr2. In this potential, at 100, 200, 300, 450, 600 and 750 K La2CeZn3Pb3Br21 is unstable, and would split into CeBr3, LaBr3, PbBr2 and ZnBr2; at 900 K it is unstable, and would split into CeBr3, LaBr3, PbBr2 and ZnBr2 gas.
